# Charges and bonding: LiAgH2O2, polymorph S2

The nominal charges in LiAgH2O2 are Li +1, Ag +1, H +1 and O -2.

It is one ordered structure, in space group P21/c.

Bader's analysis divides space at the surfaces across which the electron density has no gradient, so that each nucleus has a basin. The basins were found in the density of all electrons, rebuilt from the projector-augmented waves, with the weights of Yu and Trinkle in critic2. The smooth valence density was then added up in them, since a grid can't resolve the cusps at the nuclei.

The cell has 24 atoms, and these vectors in Å, which fix the axes x, y and z and all fractional coordinates: a₁ = (1.6776, 0.0000, -5.3022); a₂ = (0.0000, -5.8680, 0.0000); a₃ = (-7.1045, 0.0000, -0.0315). The density is that of r²SCAN+rVV10 in VASP at 600 eV, on a 5×4×4 mesh of k-points, and is tabulated on a grid of 96×100×120 points.

```
       N       E                     dE             d eps       ncg     rms          rms(c)
DAV:   1    -0.192650923026E+03   -0.19265E+03   -0.30045E+00  7968   0.147E+01    0.254E+00
DAV:   2    -0.192622587724E+03    0.28335E-01   -0.19658E-01 10152   0.439E+00    0.148E+00
DAV:   3    -0.192619723979E+03    0.28637E-02   -0.38570E-02  9944   0.126E+00    0.496E-01
DAV:   4    -0.192619255252E+03    0.46873E-03   -0.10703E-02  9448   0.104E+00    0.201E-01
DAV:   5    -0.192619038437E+03    0.21681E-03   -0.12305E-03  9808   0.369E-01    0.450E-02
DAV:   6    -0.192619082683E+03   -0.44245E-04   -0.29650E-04  8648   0.115E-01    0.286E-02
DAV:   7    -0.192619098305E+03   -0.15623E-04   -0.17222E-05  5520   0.704E-02    0.103E-02
DAV:   8    -0.192619101043E+03   -0.27375E-05   -0.73327E-06  4488   0.229E-02
   1 F= -.19261910E+03 E0= -.19261910E+03  d E =-.687174E-14
```

This is critic2's table, with the atoms in order of atomic number. Volumes are in bohr³, each of 0.14818 Å³. The last column has the valence electrons in each basin, and the columns cp, ncp and mult, which label the sites, aren't used. Nor are Pop and Lap, the sums of the whole density and its Laplacian, which the cusps spoil.

```
* Integrated atomic properties
# Integrable properties 1 to 4
# Id   cp   ncp   Name  Z   mult     Volume            Pop             Lap          electrons
  1    1    1      H    1   --   1.23084558E+01  3.95988722E-01 -4.55288822E-03  3.93626000E-01
  2    2    1      H    1   --   1.23084558E+01  3.95988722E-01 -4.55288821E-03  3.93626000E-01
  3    3    1      H    1   --   1.23084558E+01  3.95988722E-01 -4.55288822E-03  3.93626000E-01
  4    4    1      H    1   --   1.23084558E+01  3.95988722E-01 -4.55288822E-03  3.93626000E-01
  5    5    2      H    1   --   1.08770829E+01  3.74280095E-01  1.43290937E-02  3.71945148E-01
  6    6    2      H    1   --   1.08770829E+01  3.74280095E-01  1.43290937E-02  3.71945148E-01
  7    7    2      H    1   --   1.08770829E+01  3.74280095E-01  1.43290937E-02  3.71945148E-01
  8    8    2      H    1   --   1.08770829E+01  3.74280095E-01  1.43290937E-02  3.71945148E-01
  9    9    3      Li   3   --   2.02697079E+01  2.10750990E+00  5.78858452E-02  2.10743538E+00
  10   10   3      Li   3   --   2.02697079E+01  2.10750990E+00  5.78858452E-02  2.10743538E+00
  11   11   3      Li   3   --   2.02697079E+01  2.10750990E+00  5.78858452E-02  2.10743538E+00
  12   12   3      Li   3   --   2.02697079E+01  2.10750990E+00  5.78858452E-02  2.10743538E+00
  13   13   4      O    8   --   1.02215882E+02  9.32101826E+00  3.20672768E-01  7.32043592E+00
  14   14   4      O    8   --   1.02215882E+02  9.32101826E+00  3.20672768E-01  7.32043592E+00
  15   15   5      O    8   --   1.01870378E+02  9.27560281E+00 -7.54170039E-01  7.30147962E+00
  16   16   5      O    8   --   1.01870378E+02  9.27560281E+00 -7.54170039E-01  7.30147962E+00
  17   17   4      O    8   --   1.02215882E+02  9.32101826E+00  3.20672768E-01  7.32043592E+00
  18   18   4      O    8   --   1.02215882E+02  9.32101826E+00  3.20672768E-01  7.32043592E+00
  19   19   5      O    8   --   1.01870378E+02  9.27560281E+00 -7.54170039E-01  7.30147962E+00
  20   20   5      O    8   --   1.01870378E+02  9.27560281E+00 -7.54170039E-01  7.30147962E+00
  21   21   6      Ag   47  --   1.25903210E+02  4.51141545E+01  3.65835220E-01  1.85050778E+01
  22   22   6      Ag   47  --   1.25903210E+02  4.51141545E+01  3.65835220E-01  1.85050778E+01
  23   23   6      Ag   47  --   1.25903210E+02  4.51141545E+01  3.65835220E-01  1.85050778E+01
  24   24   6      Ag   47  --   1.25903210E+02  4.51141545E+01  3.65835220E-01  1.85050778E+01
------------------------------------------------------------------------------------------------
  Sum                            1.49377887E+03  2.66354217E+02 -2.50693355E-11  1.44000000E+02
```

critic2 took 3.1 s, reading the grids included, with 16 threads (AMD EPYC).

The basins hold 144.000 of the cell's 144 valence electrons, and fill 221.35 of its 221.36 Å³. An atom's charge is the valence count that the calculation gives it, less the electrons N in its basin. Its radius is that of a sphere of the basin's volume.

| Site | Atoms | Fractional position | Valence | N | Charge (e) | Volume (Å³) | Radius (Å) |
| --- | --- | --- | --- | --- | --- | --- | --- |
| Li | 4 | 0.470 0.839 0.613 | 3 | 2.107 | +0.893 | 3.00 | 0.90 |
| Ag | 4 | 0.263 0.886 0.019 | 19 | 18.505 | +0.495 | 18.66 | 1.65 |
| H1 | 4 | 0.849 0.065 0.671 | 1 | 0.394 | +0.606 | 1.82 | 0.76 |
| H2 | 4 | 0.695 0.425 0.689 | 1 | 0.372 | +0.628 | 1.61 | 0.73 |
| O1 | 4 | 0.314 0.411 0.288 | 6 | 7.320 | -1.320 | 15.15 | 1.53 |
| O2 | 4 | 0.183 0.385 0.673 | 6 | 7.301 | -1.301 | 15.10 | 1.53 |

For an error bar the charges were found again in r²SCAN with lighter settings: 500 eV, a 2×2×2 mesh, a grid of 80×90×100 points and no rVV10.

```
* Integrated atomic properties
# Integrable properties 1 to 4
# Id   cp   ncp   Name  Z   mult     Volume            Pop             Lap          electrons
  1    1    1      H    1   --   1.15001983E+01  3.72303339E-01 -4.25791374E-02  3.69841188E-01
  2    2    1      H    1   --   1.15001983E+01  3.72303339E-01 -4.25791374E-02  3.69841188E-01
  3    3    1      H    1   --   1.15001983E+01  3.72303339E-01 -4.25791374E-02  3.69841188E-01
  4    4    1      H    1   --   1.15001983E+01  3.72303339E-01 -4.25791374E-02  3.69841188E-01
  5    5    2      H    1   --   1.11170924E+01  3.68801918E-01  2.76608140E-02  3.66474064E-01
  6    6    2      H    1   --   1.11170924E+01  3.68801918E-01  2.76608140E-02  3.66474064E-01
  7    7    2      H    1   --   1.11170924E+01  3.68801918E-01  2.76608139E-02  3.66474064E-01
  8    8    2      H    1   --   1.11170924E+01  3.68801918E-01  2.76608139E-02  3.66474064E-01
  9    9    3      Li   3   --   2.03025596E+01  2.10579408E+00 -8.77769999E-02  2.10685096E+00
  10   10   3      Li   3   --   2.03025596E+01  2.10579408E+00 -8.77769999E-02  2.10685096E+00
  11   11   3      Li   3   --   2.03025596E+01  2.10579408E+00 -8.77769999E-02  2.10685096E+00
  12   12   3      Li   3   --   2.03025596E+01  2.10579408E+00 -8.77769999E-02  2.10685096E+00
  13   13   4      O    8   --   1.02067124E+02  9.43631749E+00  6.83995943E-01  7.32868019E+00
  14   14   4      O    8   --   1.02067124E+02  9.43631749E+00  6.83995943E-01  7.32868019E+00
  15   15   5      O    8   --   1.02579325E+02  9.27989488E+00 -1.32577083E+00  7.32730568E+00
  16   16   5      O    8   --   1.02579325E+02  9.27989488E+00 -1.32577083E+00  7.32730568E+00
  17   17   4      O    8   --   1.02067124E+02  9.43631749E+00  6.83995943E-01  7.32868019E+00
  18   18   4      O    8   --   1.02067124E+02  9.43631749E+00  6.83995943E-01  7.32868019E+00
  19   19   5      O    8   --   1.02579325E+02  9.27989488E+00 -1.32577083E+00  7.32730568E+00
  20   20   5      O    8   --   1.02579325E+02  9.27989488E+00 -1.32577083E+00  7.32730568E+00
  21   21   6      Ag   47  --   1.25878417E+02  4.87067240E+01  7.44470207E-01  1.85008486E+01
  22   22   6      Ag   47  --   1.25878417E+02  4.87067240E+01  7.44470207E-01  1.85008486E+01
  23   23   6      Ag   47  --   1.25878417E+02  4.87067240E+01  7.44470209E-01  1.85008486E+01
  24   24   6      Ag   47  --   1.25878417E+02  4.87067240E+01  7.44470209E-01  1.85008486E+01
------------------------------------------------------------------------------------------------
  Sum                            1.49377887E+03  2.81079343E+02 -9.36162259E-12  1.44000003E+02
```

critic2 took 3.2 s, reading the grids included, with 16 threads (AMD EPYC).

Then they were found with those settings in the hybrid HSE06.

```
       N       E                     dE             d eps       ncg     rms          rms(c)
DAV:   1    -0.124671363173E+03   -0.12467E+03   -0.12668E+00  1698   0.990E+00    0.112E+00
DAV:   2    -0.124690000692E+03   -0.18638E-01   -0.12732E-01  1962   0.406E+00    0.857E-01
DAV:   3    -0.124686012185E+03    0.39885E-02   -0.12618E-02  1720   0.127E+00    0.591E-01
DAV:   4    -0.124684740594E+03    0.12716E-02   -0.26765E-03  1256   0.597E-01    0.417E-01
DAV:   5    -0.124684331145E+03    0.40945E-03   -0.11848E-03   908   0.277E-01    0.301E-01
DAV:   6    -0.124684111035E+03    0.22011E-03   -0.44094E-04   796   0.220E-01    0.223E-01
DAV:   7    -0.124684010947E+03    0.10009E-03   -0.38696E-04   704   0.152E-01    0.164E-01
DAV:   8    -0.124683961845E+03    0.49102E-04   -0.16279E-04   692   0.165E-01    0.123E-01
DAV:   9    -0.124683945437E+03    0.16408E-04   -0.18620E-04   682   0.109E-01    0.899E-02
DAV:  10    -0.124683942550E+03    0.28876E-05   -0.10071E-04   662   0.104E-01    0.664E-02
DAV:  11    -0.124683944688E+03   -0.21383E-05   -0.77968E-05   658   0.761E-02    0.493E-02
DAV:  12    -0.124683948139E+03   -0.34512E-05   -0.48906E-05   650   0.676E-02    0.365E-02
DAV:  13    -0.124683951376E+03   -0.32370E-05   -0.32440E-05   646   0.507E-02    0.272E-02
DAV:  14    -0.124683953981E+03   -0.26041E-05   -0.20533E-05   646   0.427E-02
   1 F= -.12468395E+03 E0= -.12468395E+03  d E =-.133588E-22
```

```
* Integrated atomic properties
# Integrable properties 1 to 4
# Id   cp   ncp   Name  Z   mult     Volume            Pop             Lap          electrons
  1    1    1      H    1   --   1.13392481E+01  3.68574071E-01 -4.54981822E-02  3.66143980E-01
  2    2    1      H    1   --   1.13392482E+01  3.68574075E-01 -4.54981885E-02  3.66143985E-01
  3    3    1      H    1   --   1.13392482E+01  3.68574074E-01 -4.54981828E-02  3.66143981E-01
  4    4    1      H    1   --   1.13392481E+01  3.68574070E-01 -4.54981895E-02  3.66143981E-01
  5    5    2      H    1   --   1.09294844E+01  3.63700396E-01  3.11968846E-02  3.61420248E-01
  6    6    2      H    1   --   1.09294846E+01  3.63700408E-01  3.11968799E-02  3.61420256E-01
  7    7    2      H    1   --   1.09294846E+01  3.63700407E-01  3.11968785E-02  3.61420255E-01
  8    8    2      H    1   --   1.09294845E+01  3.63700404E-01  3.11968867E-02  3.61420253E-01
  9    9    3      Li   3   --   2.05103394E+01  2.10966633E+00 -8.55251537E-02  2.11064651E+00
  10   10   3      Li   3   --   2.05103394E+01  2.10966633E+00 -8.55251442E-02  2.11064651E+00
  11   11   3      Li   3   --   2.05103394E+01  2.10966633E+00 -8.55251418E-02  2.11064651E+00
  12   12   3      Li   3   --   2.05103393E+01  2.10966633E+00 -8.55251635E-02  2.11064651E+00
  13   13   4      O    8   --   1.02391232E+02  9.44538573E+00  8.34690434E-01  7.33763797E+00
  14   14   4      O    8   --   1.02391232E+02  9.44538573E+00  8.34690408E-01  7.33763797E+00
  15   15   5      O    8   --   1.02852577E+02  9.28820933E+00 -1.00249026E+00  7.33542325E+00
  16   16   5      O    8   --   1.02852577E+02  9.28820933E+00 -1.00249054E+00  7.33542325E+00
  17   17   4      O    8   --   1.02391232E+02  9.44538573E+00  8.34689944E-01  7.33763796E+00
  18   18   4      O    8   --   1.02391232E+02  9.44538574E+00  8.34690069E-01  7.33763798E+00
  19   19   5      O    8   --   1.02852577E+02  9.28820933E+00 -1.00249059E+00  7.33542324E+00
  20   20   5      O    8   --   1.02852577E+02  9.28820933E+00 -1.00249029E+00  7.33542324E+00
  21   21   6      Ag   47  --   1.25421835E+02  4.86942355E+01  2.67626545E-01  1.84887287E+01
  22   22   6      Ag   47  --   1.25421835E+02  4.86942355E+01  2.67626240E-01  1.84887287E+01
  23   23   6      Ag   47  --   1.25421835E+02  4.86942353E+01  2.67626985E-01  1.84887287E+01
  24   24   6      Ag   47  --   1.25421835E+02  4.86942354E+01  2.67626881E-01  1.84887287E+01
------------------------------------------------------------------------------------------------
  Sum                            1.49377887E+03  2.81079085E+02 -1.71618275E-12  1.44000003E+02
```

The error bar is the root of the sum of the squares of the two changes in each element's mean. It covers the settings and the choice between these two functionals, and not the choice of how to divide space.

| Element | First run (e) | Lighter settings (e) | HSE06 (e) | ± |
| --- | --- | --- | --- | --- |
| Li | +0.893 | +0.893 | +0.889 | 0.004 |
| Ag | +0.495 | +0.499 | +0.511 | 0.013 |
| H | +0.617 | +0.632 | +0.636 | 0.015 |
| O | -1.311 | -1.328 | -1.337 | 0.019 |

Hirshfeld's rule divides space otherwise. It shares the density at each point among the atoms in proportion to their free, neutral densities, and usually gives smaller charges. Here it was applied to the smooth valence density of the first run.

```
* Integrated atomic properties
# Integrable properties 1 to 4
# Id   cp   ncp   Name  Z   mult     Volume            Pop             Lap          electrons
  1    1    1      H    1   --   2.91765609E+01  9.02451886E-01  1.63472558E+00  8.99410322E-01
  2    2    1      H    1   --   2.91765609E+01  9.02451886E-01  1.63472558E+00  8.99410322E-01
  3    3    1      H    1   --   2.91765609E+01  9.02451886E-01  1.63472558E+00  8.99410322E-01
  4    4    1      H    1   --   2.91765609E+01  9.02451886E-01  1.63472558E+00  8.99410322E-01
  5    5    2      H    1   --   2.76621786E+01  9.12553366E-01  1.70471424E+00  9.09445922E-01
  6    6    2      H    1   --   2.76621786E+01  9.12553366E-01  1.70471424E+00  9.09445922E-01
  7    7    2      H    1   --   2.76621786E+01  9.12553366E-01  1.70471424E+00  9.09445922E-01
  8    8    2      H    1   --   2.76621786E+01  9.12553366E-01  1.70471424E+00  9.09445922E-01
  9    9    3      Li   3   --   6.57107454E+01  2.85802732E+00  2.07141847E+00  2.84468281E+00
  10   10   3      Li   3   --   6.57107454E+01  2.85802732E+00  2.07141847E+00  2.84468281E+00
  11   11   3      Li   3   --   6.57107454E+01  2.85802732E+00  2.07141847E+00  2.84468281E+00
  12   12   3      Li   3   --   6.57107454E+01  2.85802732E+00  2.07141847E+00  2.84468281E+00
  13   13   4      O    8   --   6.03186415E+01  8.33357980E+00 -2.78368096E+00  6.33943927E+00
  14   14   4      O    8   --   6.03186415E+01  8.33357980E+00 -2.78368096E+00  6.33943927E+00
  15   15   5      O    8   --   5.94987940E+01  8.27988226E+00 -2.89933128E+00  6.31149517E+00
  16   16   5      O    8   --   5.94987940E+01  8.27988226E+00 -2.89933128E+00  6.31149517E+00
  17   17   4      O    8   --   6.03186415E+01  8.33357980E+00 -2.78368096E+00  6.33943927E+00
  18   18   4      O    8   --   6.03186415E+01  8.33357980E+00 -2.78368096E+00  6.33943927E+00
  19   19   5      O    8   --   5.94987940E+01  8.27988226E+00 -2.89933128E+00  6.31149517E+00
  20   20   5      O    8   --   5.94987940E+01  8.27988226E+00 -2.89933128E+00  6.31149517E+00
  21   21   6      Ag   47  --   1.31077796E+02  4.53020597E+01  2.72153943E-01  1.86955264E+01
  22   22   6      Ag   47  --   1.31077796E+02  4.53020597E+01  2.72153943E-01  1.86955264E+01
  23   23   6      Ag   47  --   1.31077796E+02  4.53020597E+01  2.72153943E-01  1.86955264E+01
  24   24   6      Ag   47  --   1.31077796E+02  4.53020597E+01  2.72153943E-01  1.86955264E+01
------------------------------------------------------------------------------------------------
  Sum                            1.49377887E+03  2.66354217E+02  6.81308343E-11  1.44000000E+02
```

critic2 took 16.9 s, reading the grids included, with 16 threads (AMD EPYC).

| Element | Valence | Mean N | Hirshfeld charge (e) | Bader charge (e) |
| --- | --- | --- | --- | --- |
| Li | 3 | 2.845 | +0.155 | +0.893 |
| Ag | 19 | 18.695 | +0.305 | +0.495 |
| H | 1 | 0.904 | +0.096 | +0.617 |
| O | 6 | 6.325 | -0.325 | -1.311 |

The nominal charges are oxidation states that were assumed with the composition, and not calculated, so they need not be this structure's. Against them the mean Bader charges are Li +0.89 for +1 (89%), Ag +0.49 for +1 (49%), H +0.62 for +1 (62%) and O -1.31 for -2 (66%).

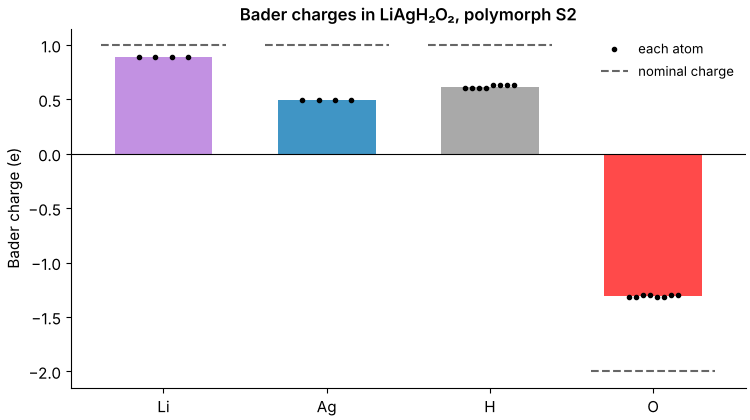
The Bader charge of each atom (dots) and each element's mean (bars), with the assumed nominal charges (dashed).

Neighbours are pairs with no third atom in the sphere that they span, and within 1.2 times either atom's nearest distance, with each distance scaled by the two covalent radii. A contact with under a fifth of the density of the densest one between the same elements is left out, as is one whose line dips twice. Along each pair's straight line the density of all electrons was interpolated, and its least value found. That lies close to the bond critical point of an unbent bond. It is low where closed shells touch, and higher where electrons are shared. Its place divides the distance into two radii.

| Pair | Distance (Å) | In the cell | Least density (e/Å³) | First radius (Å) | Second radius (Å) |
| --- | --- | --- | --- | --- | --- |
| H1–O2 | 0.972 | 4 | 2.417 | 0.19 | 0.78 |
| H2–O1 | 0.982 | 4 | 2.328 | 0.19 | 0.80 |
| Ag–O1 | 2.101 | 4 | 0.602 | 1.09 | 1.01 |
| Ag–O2 | 2.116 | 4 | 0.579 | 1.10 | 1.02 |
| Li–O1 | 1.897 | 4 | 0.217 | 0.72 | 1.18 |
| Li–O1 | 1.949 | 4 | 0.202 | 0.72 | 1.23 |
| Li–O2 | 1.974 | 4 | 0.189 | 0.73 | 1.24 |
| Li–O2 | 1.978 | 4 | 0.180 | 0.75 | 1.23 |
| Ag–Ag | 2.946 | 4 | 0.180 | 1.47 | 1.47 |
| Ag–Ag | 3.042 | 2 | 0.148 | 1.52 | 1.52 |
| Ag–Ag | 3.150 | 2 | 0.125 | 1.57 | 1.57 |
| Ag–Ag | 3.207 | 4 | 0.113 | 1.60 | 1.60 |

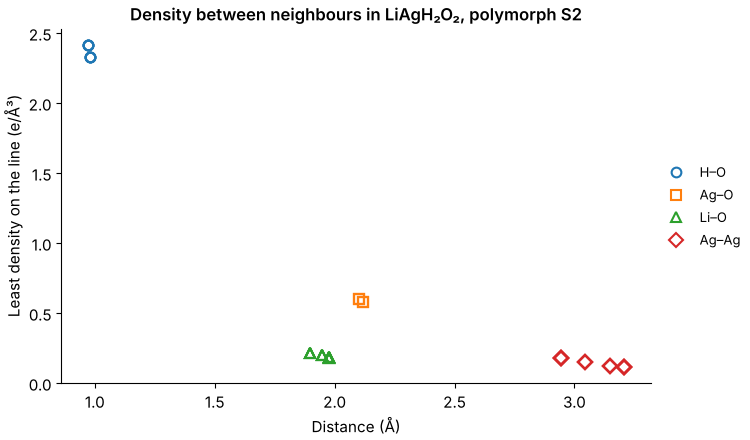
The least electron density on the straight line between each pair of neighbours, against their distance.

This is the density in e/Å³ along the densest contact of each pair of elements, against the share of the way from the first atom to the second.

| Share | H–O, 0.97 Å | Ag–O, 2.10 Å | Li–O, 1.90 Å | Ag–Ag, 2.95 Å |
| --- | --- | --- | --- | --- |
| 0.15 | 2.45 | 26.4 | 4.43 | 14.2 |
| 0.20 | 2.42 | 15.7 | 1.75 | 6.7 |
| 0.25 | 2.46 | 9.55 | 0.74 | 2.73 |
| 0.30 | 2.57 | 4.99 | 0.359 | 1.16 |
| 0.35 | 2.75 | 2.5 | 0.232 | 0.555 |
| 0.40 | 3 | 1.31 | 0.224 | 0.309 |
| 0.45 | 3.33 | 0.798 | 0.285 | 0.209 |
| 0.50 | 3.74 | 0.617 | 0.406 | 0.18 |
| 0.55 | 4.24 | 0.628 | 0.605 | 0.206 |
| 0.60 | 4.82 | 0.79 | 0.932 | 0.304 |
| 0.65 | 5.48 | 1.13 | 1.45 | 0.549 |
| 0.70 | 6.28 | 1.73 | 2.25 | 1.16 |
| 0.75 | 7.79 | 2.69 | 3.46 | 2.72 |
| 0.80 | 12.9 | 4.14 | 5.11 | 6.7 |
| 0.85 | 33.3 | 6.05 | 7.15 | 14.2 |

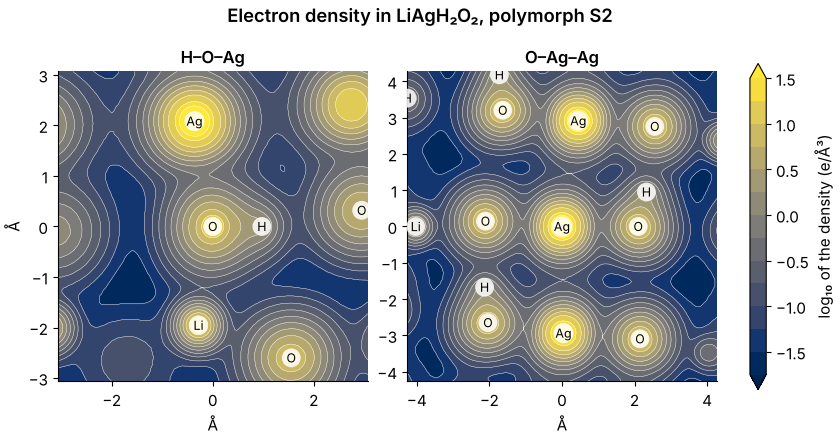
The density of all electrons in planes through H–O–Ag and O–Ag–Ag, with contours a quarter of a decade apart. Atoms within 0.35 Å of a plane are labelled.

The electron localisation function, ELF, is near 1 where electrons pair, 0.5 in a uniform gas, and near 0 between closed shells. It was found from the smooth valence orbitals on a grid of 36×36×48 points, so it is only qualitative near a nucleus, and means nothing inside the cores. These are its values along the same lines.

| Share | H–O | Ag–O | Li–O | Ag–Ag |
| --- | --- | --- | --- | --- |
| 0.25 | 0.96 | 0.60 | 0.62 | 0.52 |
| 0.30 | 0.95 | 0.54 | 0.17 | 0.40 |
| 0.35 | 0.93 | 0.42 | 0.03 | 0.29 |
| 0.40 | 0.91 | 0.26 | 0.06 | 0.22 |
| 0.45 | 0.88 | 0.15 | 0.27 | 0.15 |
| 0.50 | 0.84 | 0.13 | 0.58 | 0.11 |
| 0.55 | 0.78 | 0.27 | 0.78 | 0.14 |
| 0.60 | 0.71 | 0.54 | 0.85 | 0.20 |
| 0.65 | 0.62 | 0.75 | 0.87 | 0.28 |
| 0.70 | 0.52 | 0.84 | 0.87 | 0.40 |
| 0.75 | 0.41 | 0.83 | 0.85 | 0.52 |

| Pair | Mean ELF where the density is least |
| --- | --- |
| H–O | 0.97 |
| Ag–O | 0.16 |
| Li–O | 0.02 |
| Ag–Ag | 0.10 |

Its maxima above 0.6 that lie over 0.45 Å from every nucleus mark bonding pairs, lone pairs, or the closed outer shell of an anion or a cation. One this close to a heavy atom can lie inside its core. In a void with almost no density the function is unreliable. Those over 0.5 Å beyond the nearest atom's covalent radius aren't listed. This is the highest beside each site.

| Nearest site | ELF | Fractional position | Distance (Å) | Next nearest | Its distance (Å) |
| --- | --- | --- | --- | --- | --- |
| O2 | 0.89 | 0.111 0.472 0.646 | 0.64 | H1 | 1.30 |
| O1 | 0.89 | 0.778 0.639 0.688 | 0.65 | Li | 1.33 |
| Ag | 0.63 | 0.222 0.833 0.062 | 0.53 | O2 | 1.82 |

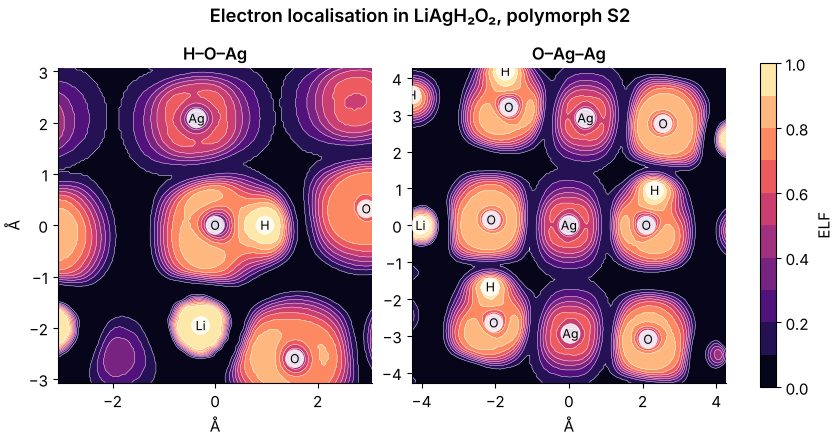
The electron localisation function of the valence electrons in planes through H–O–Ag and O–Ag–Ag. Atoms within 0.35 Å of a plane are labelled, and values inside their cores mean nothing. Any specks or ragged edges where the density is low are numerical noise.

VASP averages an electron's electrostatic energy in the smooth density over a small sphere round each nucleus. Between atoms of one element, a lower energy tends to bind the core electrons more tightly. It isn't a core level, which also feels exchange and correlation, and the true shape of the atom's own shells inside its sphere. So calculated core levels can split by more or less. These are VASP's values in eV, with the atoms in order of atomic number.

```
 average (electrostatic) potential at core
       1 -36.2836       2 -36.2836       3 -36.2836       4 -36.2836       5 -36.0441
       6 -36.0441       7 -36.0441       8 -36.0441       9 -40.6933      10 -40.6933
      11 -40.6933      12 -40.6933      13-121.1136      14-121.1136      15-121.1654
      16-121.1654      17-121.1136      18-121.1136      19-121.1654      20-121.1654
      21 -96.3114      22 -96.3114      23 -96.3114      24 -96.3114
```

| Site | Energy at the core (eV) | Below the element's mean (eV) | Madelung potential of the Bader charges (V) | Of the nominal charges (V) |
| --- | --- | --- | --- | --- |
| Li | -40.693 | 0.00 | -11.78 | -16.37 |
| Ag | -96.311 | 0.00 | -4.50 | -7.15 |
| H1 | -36.284 | +0.12 | -14.04 | -23.05 |
| H2 | -36.044 | -0.12 | -14.71 | -23.27 |
| O1 | -121.114 | -0.03 | +17.68 | +26.16 |
| O2 | -121.165 | +0.03 | +17.43 | +26.08 |

The Madelung potentials are Ewald sums over point charges at the other nuclei. A higher one binds electrons more tightly, but it leaves out the atom's own charge and the shapes of its neighbours, so it need not follow small shifts. Their energy, E = ½ Σ qV, is -6.38 eV per atom with the Bader charges and -14.53 with the nominal ones.
